# The statistical mechanics of Mg2SbP3O12

The nominal charges in Mg2SbP3O12 are Mg +2, Sb +5, P +5 and O -2. This works out the orderings within each of its polymorphs, which polymorph is lowest at each temperature, and whether it would split into other compounds. These energies come from a learned interatomic potential, not from DFT, and are for static structures at zero pressure. Heights are in meV per atom above the lowest state that the search found. A structure is given by its space group, its conventional cell in Å and degrees, and one atom of each site, with its Wyckoff position and fractional coordinates. Wave vectors and meshes refer to the primitive cell that was calculated, which isn't always the one printed. An atom's neighbours are those within 1.2 times the distance of its nearest, with each distance scaled by the two atoms' covalent radii, and any within the sum of those radii.

## Exchanges

The energy in eV to exchange two atoms and relax, from the cheapest to the dearest exchange tried:
In S1, in a cell of 36 atoms: Mg with P, 8.63 to 11.14; Mg with Sb, 0.00 to 1.28; P with Sb, 5.16 to 5.44.
In S2, in a cell of 36 atoms: Mg with P, 4.20 to 11.99; Mg with Sb, 4.67 to 5.93; P with Sb, 4.32 to 5.94.
In S3, in a cell of 36 atoms: Mg with P, 3.68 to 11.18; Mg with Sb, 2.42 to 5.26; P with Sb, 4.72 to 6.07.
In S4, in a cell of 36 atoms: Mg with P, 4.13 to 12.02; Mg with Sb, 5.68 to 6.20; P with Sb, 3.90 to 6.52.
In S5, in a cell of 36 atoms: Mg with P, 8.32 to 10.91; Mg with Sb, -0.16 to 2.44; P with Sb, 4.02 to 4.41.
In S7, in a cell of 36 atoms: Mg with P, 4.15 to 12.08; Mg with Sb, 4.70 to 6.28; P with Sb, 4.30 to 5.53.
In S8, in a cell of 36 atoms: Mg with P, 4.37 to 12.08; Mg with Sb, 5.67 to 6.12; P with Sb, 4.15 to 5.81.
In S10, in a cell of 36 atoms: Mg with P, 4.21 to 11.71; Mg with Sb, 4.09 to 6.12; P with Sb, 4.20 to 5.96.
In S11, in a cell of 36 atoms: Mg with P, 4.04 to 11.62; Mg with Sb, 5.22 to 5.99; P with Sb, 3.78 to 5.13.
In S13, in a cell of 36 atoms: Mg with P, 4.09 to 11.56; Mg with Sb, 4.60 to 6.01; P with Sb, 4.23 to 5.25.
In S14, in a cell of 36 atoms: Mg with P, 4.27 to 11.24; Mg with Sb, 4.54 to 6.17; P with Sb, 4.07 to 5.47.
In S15, in a cell of 36 atoms: Mg with P, 3.83 to 11.70; Mg with Sb, 2.84 to 5.80; P with Sb, 4.13 to 5.52.

## Framework F1

Framework F1 was taken from state S1. In its cell of 36 atoms, Mg and Sb share sites, which gives 15 arrangements. With the shared sites taken as alike it has space group Cmcm, and 12 symmetry operations map the cell on itself. Symmetry leaves 3 distinct ones, and all were relaxed.

The lowest ordering of F1:
P-1; a 7.819, b 7.918, c 8.322, α 114.8, β 91.2, γ 118.2
Mg 2i 0.659 0.318 0.344
Mg 1a 0.000 0.000 0.000
Mg 1f 0.500 0.000 0.500
Sb 2i 0.834 0.668 0.170
P 2i 0.923 0.155 0.423
P 2i 0.404 0.505 0.251
P 2i 0.266 0.832 0.088
O 2i 0.129 0.316 0.587
O 2i 0.964 0.988 0.260
O 2i 0.212 0.347 0.074
O 2i 0.364 0.661 0.401
O 2i 0.897 0.290 0.357
O 2i 0.442 0.366 0.303
O 2i 0.763 0.025 0.488
O 2i 0.574 0.635 0.180
O 2i 0.458 0.982 0.242
O 2i 0.289 0.651 0.925
O 2i 0.214 0.946 0.012
O 2i 0.091 0.695 0.151
Mg has 5 or 6 O at 1.92–2.34 Å (uncounted ones from 2.38); Sb has 6 O at 1.93–2.00 Å; P has 4 O at 1.48–1.61 Å.
Volume 11.01 Å³/atom. Energy 0.0 meV/atom.

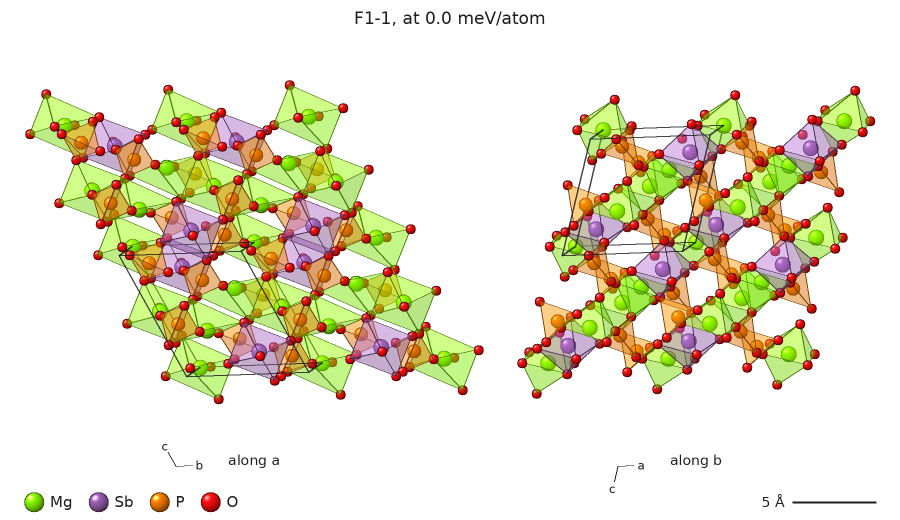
F1-1, at 0.0 meV/atom, seen along a (left) and along b (right), with its conventional cell outlined. Polyhedra are drawn round Mg, Sb and P.

The special quasirandom structure of F1, relaxed:
C2; a 13.701, b 7.816, c 8.230, α 90.0, β 117.8, γ 90.0
Mg 4c 0.256 0.082 0.236
Mg 4c 0.917 0.583 0.080
Sb 4c 0.086 0.086 0.412
P 4c 0.328 0.737 0.157
P 4c 0.169 0.435 0.323
P 2b 0.000 0.729 0.500
P 2a 0.000 0.932 0.000
O 4c 0.255 0.607 0.017
O 4c 0.921 0.117 0.343
O 4c 0.254 0.548 0.494
O 4c 0.088 0.552 0.179
O 4c 0.270 0.833 0.243
O 4c 0.235 0.324 0.267
O 4c 0.404 0.831 0.107
O 4c 0.104 0.329 0.404
O 4c 0.921 0.624 0.339
O 4c 0.934 0.846 0.567
O 4c 0.077 0.058 0.167
O 4c 0.071 0.838 0.939
Mg has 6 O at 1.95–2.30 Å; Sb has 6 O at 1.92–2.07 Å; P has 4 O at 1.47–1.74 Å.
Volume 10.83 Å³/atom. Energy +35.5 meV/atom.

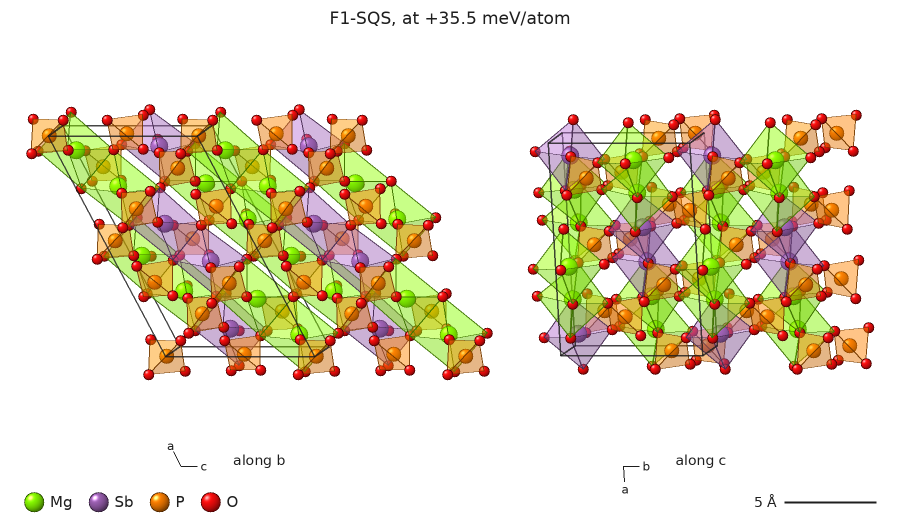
F1-SQS, at +35.5 meV/atom, seen along b (left) and along c (right), with its conventional cell outlined. Polyhedra are drawn round Mg, Sb and P.

## Framework F2

Framework F2 was taken from state S5. In its cell of 36 atoms, Mg and Sb share sites, which gives 15 arrangements. With the shared sites taken as alike it has space group P1, and 1 symmetry operations map the cell on itself. Symmetry leaves 15 distinct ones, and all were relaxed. In 4 the atoms left the framework as they relaxed.

At 300 K, kT = 0.02585 eV. For F2, the 10 largest terms g exp(−ΔE/kT), with ΔE in eV for the cell of 36 atoms above its lowest ordering, and g the number of arrangements that an ordering stands for:
1 × exp(−0.0000/0.02585) = 1
1 × exp(−0.1552/0.02585) = 0.002471
1 × exp(−0.6619/0.02585) = 7.597e-12
1 × exp(−0.7987/0.02585) = 3.824e-14
1 × exp(−0.8088/0.02585) = 2.589e-14
1 × exp(−1.4637/0.02585) = 2.573e-25
1 × exp(−1.7578/0.02585) = 2.952e-30
1 × exp(−1.8624/0.02585) = 5.174e-32
1 × exp(−1.9074/0.02585) = 9.063e-33
1 × exp(−2.0049/0.02585) = 2.081e-34
The other 5 orderings add 0.
Z = 1.002, so F = −kT ln Z = -0.0001 eV for the cell, or 0.00 meV/atom. The mean ΔE is 0.0004 eV, so S = ln Z + ⟨ΔE⟩/kT = 0.002 + 0.015 = 0.017 k for the cell, against ln 15 = 2.708 k for a random arrangement.

The lowest ordering of F2:
P-1; a 7.819, b 7.919, c 8.328, α 114.8, β 91.2, γ 118.2
Mg 1a 0.000 0.000 0.000
Mg 1f 0.500 0.000 0.500
Mg 2i 0.841 0.682 0.156
Sb 2i 0.666 0.332 0.330
P 2i 0.766 0.832 0.588
P 2i 0.904 0.504 0.751
P 2i 0.423 0.155 0.923
O 2i 0.958 0.982 0.743
O 2i 0.136 0.339 0.099
O 2i 0.464 0.988 0.760
O 2i 0.057 0.634 0.198
O 2i 0.603 0.711 0.143
O 2i 0.211 0.349 0.575
O 2i 0.712 0.347 0.574
O 2i 0.629 0.317 0.087
O 2i 0.263 0.025 0.987
O 2i 0.714 0.946 0.512
O 2i 0.591 0.695 0.651
O 2i 0.074 0.635 0.680
Mg has 5 or 6 O at 1.92–2.34 Å (uncounted ones from 2.38); Sb has 6 O at 1.93–2.00 Å; P has 4 O at 1.48–1.61 Å.
Volume 11.01 Å³/atom. Energy 0.0 meV/atom.

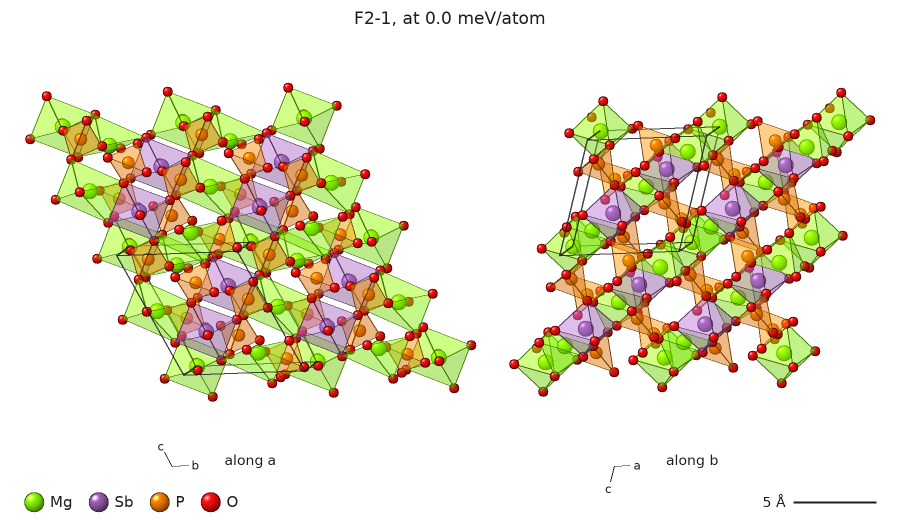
F2-1, at 0.0 meV/atom, seen along a (left) and along b (right), with its conventional cell outlined. Polyhedra are drawn round Mg, Sb and P.

The special quasirandom structure of F2, relaxed:
P1; a 8.201, b 8.335, c 8.496, α 60.7, β 61.3, γ 63.3
Mg 0.035 0.990 0.997
Mg 0.985 0.507 0.304
Mg 0.970 0.691 0.678
Mg 0.522 0.780 0.874
Sb 0.541 0.459 0.503
Sb 0.478 0.170 0.176
P 0.212 0.292 0.559
P 0.728 0.052 0.807
P 0.285 0.562 0.881
P 0.784 0.377 0.104
P 0.276 0.857 0.259
P 0.716 0.798 0.436
O 0.163 0.118 0.720
O 0.267 0.842 0.092
O 0.294 0.545 0.698
O 0.459 0.690 0.301
O 0.595 0.323 0.182
O 0.728 0.802 0.604
O 0.774 0.405 0.282
O 0.715 0.256 0.644
O 0.434 0.374 0.950
O 0.241 0.290 0.357
O 0.087 0.563 0.028
O 0.413 0.293 0.536
O 0.535 0.957 0.395
O 0.959 0.221 0.057
O 0.059 0.481 0.557
O 0.767 0.569 0.940
O 0.100 0.847 0.428
O 0.918 0.911 0.756
O 0.318 0.050 0.189
O 0.355 0.728 0.816
O 0.552 0.001 0.860
O 0.691 0.598 0.491
O 0.722 0.077 0.987
O 0.895 0.802 0.258
Mg has 4 or 5 O at 1.90–2.37 Å (uncounted ones from 2.35); Sb has 6 O at 1.90–2.01 Å; P has 4 O at 1.47–1.62 Å.
Volume 11.84 Å³/atom. Energy +40.0 meV/atom.

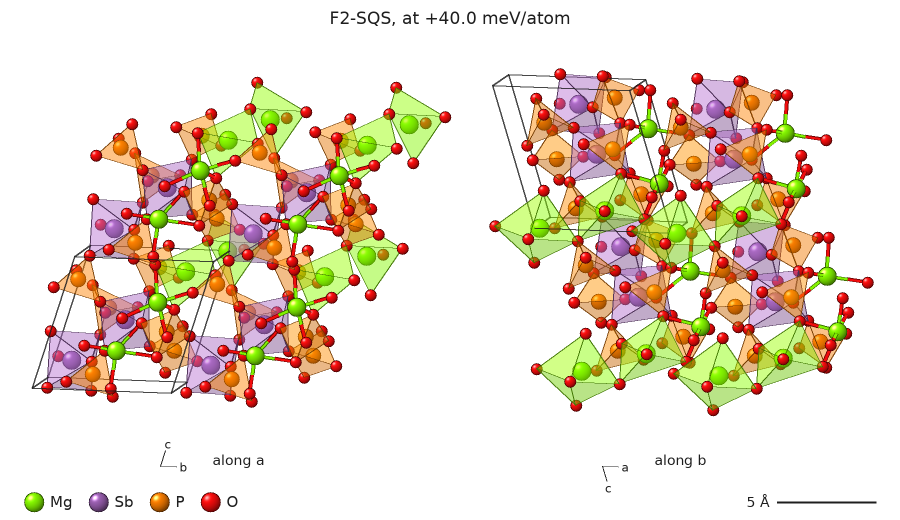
F2-SQS, at +40.0 meV/atom, seen along a (left) and along b (right), with its conventional cell outlined. Polyhedra are drawn round Mg, Sb and P where four to nine neighbours enclose it.

## Competing phases

92 phases of these elements were relaxed in the same potential. They are known or predicted structures, some with an element swapped. The lowest mixture of them with the composition Mg2SbP3O12, by shares of the atoms, with formation energies in eV per atom:
0.6111 of Mg2P2O7 (P21/c), -2.8858
0.3889 of SbPO5 (C2/c), -2.0074
The mixture's formation energy is -2.5442 and that of the lowest state of Mg2SbP3O12 is -2.5024 eV per atom, so the crystal lies 41.7 meV/atom above the mixture at 0 K, without zero-point energy. At 0 K in this potential, Mg2SbP3O12 is unstable against decomposition into Mg2P2O7 and SbPO5. A competing phase that the list lacks would raise that height.

Other phases, with the space group that each started in, its formation energy in eV per atom and its height in meV per atom above that mixture's plane, which isn't unique, as the mixture has fewer phases than elements:
MgP2O6 (C2/c) -2.702, 0
SbPO4 (P21/m) -2.095, 0
Mg2P2O7 (C2/m) -2.882, +4
MgP2O6 (C2/c) -2.698, +4
Mg2P2O7 (C2/c) -2.882, +4
SbPO4 (Pnma) -2.086, +9
SbPO5 (P212121) -1.991, +17
Mg3P2O8 (P21/c) -2.971, +42
Mg3P2O8 (P21/c) -2.969, +44
Sb2P4O13 (C2/c) -2.168, +45
SbPO5 (Fddd) -1.962, +45
MgSb2O6 (P42/mnm) -2.025, +46
SbP2O7 (Pna21) -2.130, +46
SbP2O7 (P21/c) -2.128, +48
Mg3P2O8 (P-1) -2.956, +57
SbO2 (C2/c) -1.560, +62
SbPO4 (P21/c) -2.033, +63
SbO2 (Pna21) -1.556, +66
SbO2 (Pnna) -1.551, +71
SbP2O7 (P21/c) -2.104, +72
MgP4O11 (P21/c) -2.502, +74
Sb2P3O12 (P21/c) -2.026, +81
Sb2P3O12 (R-3) -2.022, +84
SbP3O9 (Cc) -2.175, +92
SbP3O9 (C2221) -2.173, +93
Sb5P6O24 (P1) -2.006, +95
MgSb2O6 (P-31m) -1.955, +115
SbP5O14 (Pnma) -2.195, +123
Sb5PO10 (P212121) -1.688, +130
Sb2O5 (C2/c) -1.472, +130
Sb2P5O16 (Pc) -2.081, +146
SbP2O7 (P21/c) -2.021, +155
Sb6O13 (P21/m) -1.457, +158
Sb6O13 (Imm2) -1.457, +158
SbP4O12 (P-1) -2.112, +162
SbP4O12 (C2/c) -2.107, +166
Sb4O7 (P-1) -1.462, +173
SbP4O12 (P21/c) -2.092, +181
SbP4O12 (P21) -2.088, +185
P2O5 (Pnma) -2.215, +198
Sb2O3 (Fd-3m) -1.452, +198
Sb2O3 (Pccn) -1.446, +205
P2O5 (Fdd2) -2.207, +206
P2O5 (P212121) -2.195, +219
Sb2O3 (P21/c) -1.424, +227
Sb2O3 (P212121) -1.416, +234
P2O5 (R3c) -2.167, +246
Mg4Sb2O9 (P-3c1) -2.463, +264
MgSb2O4 (P42/mbc) -1.967, +273
Mg4Sb2O9 (P-1) -2.447, +281
Sb3O8 (P2/c) -1.245, +350
P4O9 (R-3c) -2.112, +373
PO2 (Pnma) -2.065, +504
PO2 (C2/c) -2.016, +553
MgO (Fm-3m) -3.095, +618
MgO (P63/mmc) -3.048, +665
MgO (P63/mmc) -3.026, +687
MgO (R-3m) -3.025, +688
MgO2 (Pa-3) -1.981, +988
O2 (C2/m) 0.000, +1479
O2 (P41212) 0.000, +1479
Sb (R-3m) 0.000, +1908
Sb (Pmma) 0.044, +1951
Sb (Pm-3m) 0.044, +1951
MgSb4 (P41212) -0.129, +2587
MgSb4 (P21/c) -0.127, +2588
MgSb (Pbca) -0.376, +3552
Mg3Sb2 (Ia-3) -0.495, +3836
Mg3Sb2 (P-3m1) -0.492, +3839
SbP2 (C2/m) 0.062, +3864
MgP4 (P21/c) -0.392, +4597
MgP4 (P41212) -0.390, +4598
Mg3P2 (Ia-3) -0.816, +4651
MgP2 (Cmce) -0.474, +4674
Mg3P2 (P42/nmc) -0.791, +4676
Mg3P2 (P-3m1) -0.788, +4680
MgP2 (P21/c) -0.454, +4694
MgP2 (P43212) -0.449, +4699
MgP2 (P41212) -0.449, +4699
P (Cmce) 0.000, +4750
P (P2/c) 0.006, +4755
P (P-1) 0.009, +4759
P (Pmna) 0.109, +4859
Mg15Sb (P-6m2) -0.036, +5658
Mg (P63/mmc) 0.000, +5946
Mg (P63/mmc) 0.007, +5953
Mg (Im-3m) 0.030, +5976
Mg (I4/mmm) 0.030, +5976

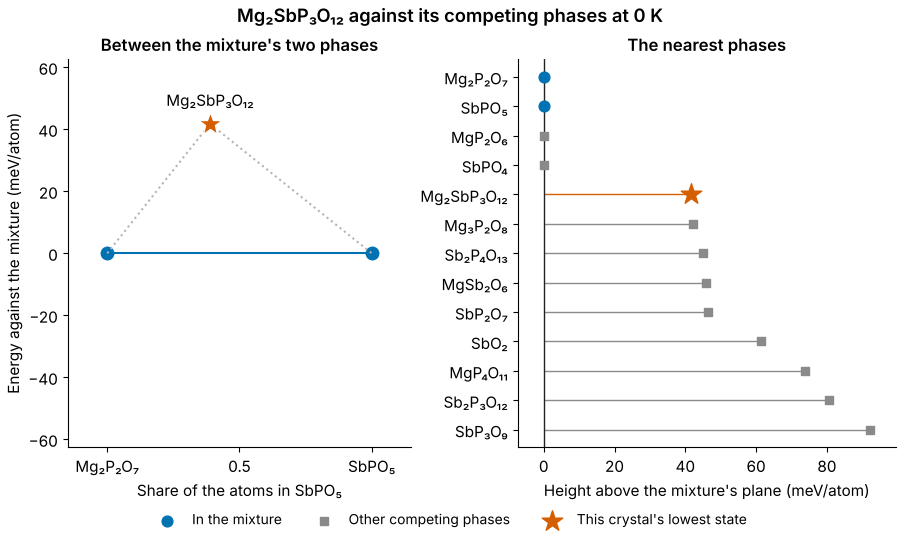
At 0 K the lowest state of Mg2SbP3O12 lies 41.7 meV/atom above the lowest mixture of the competing phases that were tried, which by shares of the atoms is 61% Mg2P2O7 and 39% SbPO5. On the right, the lowest form of each nearby phase is set against a plane through the mixture's energies. With fewer phases than elements that plane isn't unique, so the other phases' heights depend on its choice.

## The polymorphs against temperature

A polymorph is one ordered structure, or one framework with all its orderings, and states of nearly the same structure count as one. Its free energy is its static energy, with the free energy of its own orderings if it has any, plus harmonic vibrations, which for a framework are interpolated between those of up to three orderings. The symmetry copies of a framework's lowest ordering don't count as entropy in it, though some may remain where its symmetry wasn't found. Polymorphs don't mix: at each temperature the crystal takes the one of lowest free energy. The harmonic estimate flatters floppy frameworks, above all when hot, and knows nothing of melting. Orderings are worked out for only a few frameworks at most, so any other polymorph has no entropy of mixing, and its free energy is an upper bound.

The polymorphs in order of free energy at 300 K, with the space group (at a tolerance of its own, so it can differ from the other tables') and the volume in Å³/atom of the lowest state, and the energy in meV per atom above the products: static, and then the free energy at 100, 300, 600 and 900 K:
S3, C2/c, 12.11: +42.2; +41.0, +39.8, +39.1, +38.8
S2, P1, 13.46: +42.0; +41.4, +39.8, +39.0, +38.6
S4, P1, 13.62: +44.0; +43.4, +41.8, +41.0, +40.5
F1, P-1, 11.01: +41.7; +41.5, +42.0, +44.0, +46.1 (orderings of one framework, which takes in F2)
S7, P21, 13.81: +46.8; +46.0, +44.0, +42.4, +41.1
S11, P1, 13.98: +47.3; +46.5, +44.3, +42.4, +41.0
S10, P1, 13.66: +47.2; +46.3, +44.4, +42.8, +41.6
S13, P1, 13.83: +48.5; +47.6, +45.4, +43.5, +42.1
S15, P1, 13.99: +49.2; +48.1, +45.5, +42.8, +40.6
S14, P21, 13.88: +49.1; +48.2, +46.0, +44.1, +42.6
S17, P1, 14.05: +49.9; +48.9, +46.5, +44.1, +42.2
S18, P1, 14.07: +50.5; +49.4, +46.7, +44.1, +41.9
S19, P1, 14.11: +50.5; +49.5, +47.1, +44.7, +42.8
S16, P-1, 13.42: +49.7; +48.8, +47.1, +45.9, +45.1
S57, R32, 12.11: +54.6; +52.3, +49.6, +46.3, +43.3 (soft modes, so its free energy is rough)
S295, P-1, 10.71: +75.4; +73.6, +71.8, +70.4, +69.2 (vibrations borrowed from the most alike state)

Would Mg2SbP3O12 split into other compounds? At each temperature in K, its lowest polymorph, that polymorph's free energy in meV per atom above the products', so that it splits where this is positive, and the reaction:
0 (static): S1, +41.7; Mg2SbP3O12 → Mg2P2O7 + SbPO5
100: S3, +41.0; Mg2SbP3O12 → Mg2P2O7 + SbPO5
200: S3, +40.5; Mg2SbP3O12 → Mg2P2O7 + SbPO5
300: S3, +39.8; Mg2SbP3O12 → Mg2P2O7 + SbPO5
450: S2, +39.2; Mg2SbP3O12 → SbPO5 + Mg2P2O7
600: S2, +39.0; Mg2SbP3O12 → SbPO5 + Mg2P2O7
750: S2, +38.8; Mg2SbP3O12 → SbPO5 + Mg2P2O7
900: S2, +38.6; Mg2SbP3O12 → SbPO5 + Mg2P2O7

In this potential, at 100, 200, 300, 450, 600, 750 and 900 K Mg2SbP3O12 is unstable, and would split into Mg2P2O7 and SbPO5. The products are the lowest mixture of the competing phases at each temperature, as ordered harmonic solids or ideal gases at 1 bar. There are no liquids, so a temperature at which a gas appears is rough. They form no solid solutions, which flatters a hot crystal. Nothing here says how fast it would split.

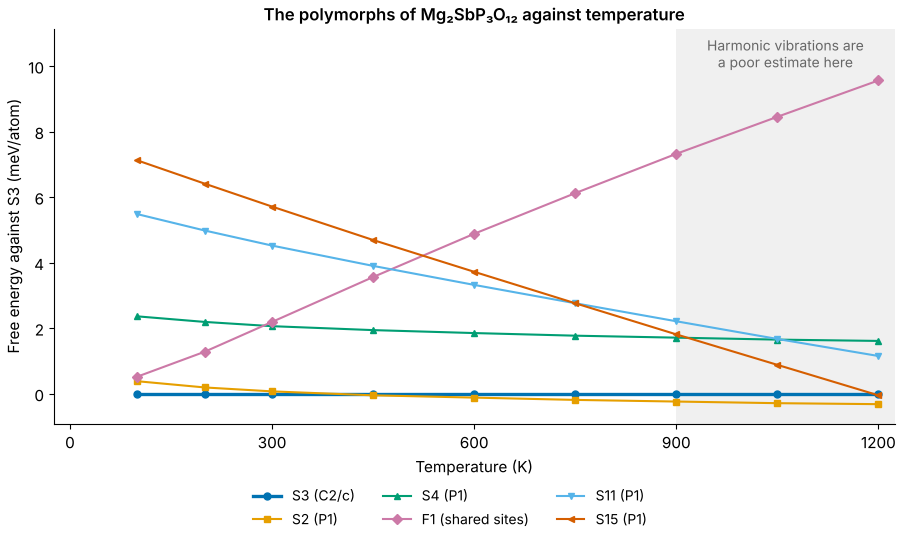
The free energies of the 6 polymorphs that come nearest to the lowest at some temperature up to 900 K, each with harmonic vibrations and any orderings of its own. The lowest is S3 from 100 to 300 K and S2 from 450 to 900 K. The next is S2 at 300 K, 0.1 meV/atom higher, and S3 at 900 K, 0.2 meV/atom higher.

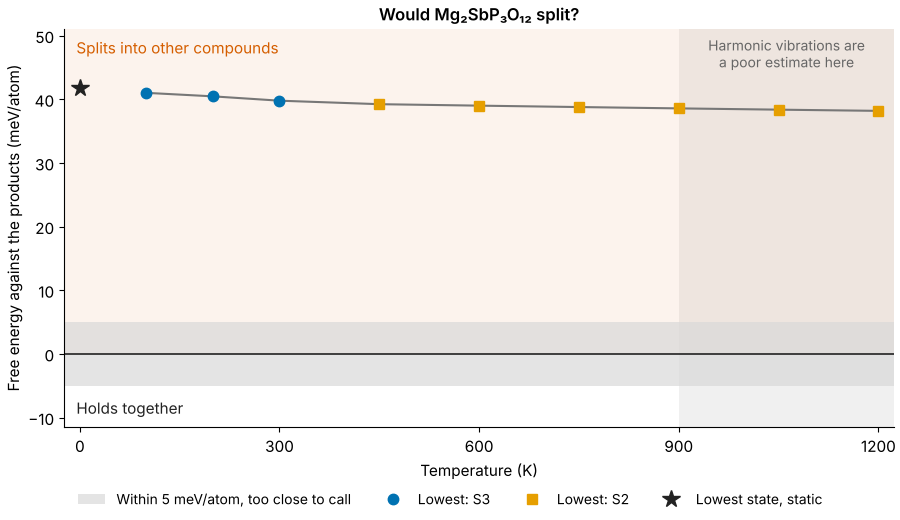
The free energy of the lowest polymorph against the lowest products at each temperature, in the learned potential with harmonic vibrations on both sides. It lies at +39.8 meV/atom at 300 K and +38.6 at 900 K. The products are Mg2P2O7 and SbPO5 at 300 K, and the same at 900 K. They form no solid solutions, and nothing is allowed to melt.
